# The orderings of Mg5Sb4S2O9 on framework F3

The nominal charges in Mg5Sb4S2O9 are Mg +2, Sb +3, S -2 and O -2. This lists ways in which its elements can be arranged on one framework, each relaxed, atoms and cell together. These energies come from a learned interatomic potential, not from DFT, and are for static structures at zero pressure.

Framework F3 was taken from state S18. In its cell of 40 atoms, O and S share sites, which gives 7315 arrangements. With the shared sites taken as alike it has space group P1, and 2 symmetry operations map the cell on itself. 542 distinct ones were relaxed. A lattice cluster expansion proposed most of them, by importance sampling, but every energy is the potential's own. In 283 the atoms left the framework as they relaxed.

The mean cell, in Å and degrees: a 8.319, b 9.363, c 9.919, α 110.6, β 84.1, γ 67.9
Its other atoms, in fractional coordinates:
Mg 0.584 0.675 0.197
Mg 0.655 0.398 0.897
Mg 0.888 0.744 0.317
Mg 0.970 0.528 0.948
Mg 0.764 0.185 0.556
Mg 0.091 0.164 0.704
Mg 0.173 0.892 0.388
Mg 0.391 0.236 0.822
Mg 0.468 0.026 0.461
Mg 0.246 0.700 0.044
Sb 0.845 0.919 0.737
Sb 0.807 0.999 0.195
Sb 0.467 0.872 0.009
Sb 0.030 0.277 0.087
Sb 0.336 0.430 0.223
Sb 0.321 0.460 0.671
Sb 0.981 0.348 0.496
Sb 0.538 0.766 0.587
The shared sites:
1 0.801 0.429 0.067
2 0.854 0.138 0.781
3 0.684 0.052 0.394
4 0.656 0.739 0.394
5 0.984 0.805 0.516
6 0.365 0.975 0.257
7 0.504 0.652 0.002
8 0.087 0.498 0.190
9 0.790 0.756 0.117
10 0.034 0.859 0.226
11 0.214 0.906 0.956
12 0.310 0.921 0.570
13 0.352 0.642 0.266
14 0.184 0.557 0.881
15 0.149 0.254 0.896
16 0.471 0.324 0.011
17 0.865 0.473 0.742
18 0.021 0.137 0.510
19 0.588 0.982 0.702
20 0.294 0.249 0.625
21 0.543 0.339 0.722
22 0.754 0.355 0.438

Each line gives the elements on the shared sites in that order, the space group before relaxing if it isn't P1, the number of arrangements that symmetry makes the same as this one, the relaxed volume in Å³/atom, and the energy in meV per atom above the lowest state of Mg5Sb4S2O9 that the search found. These are the 100 lowest of the 542, in no order.

O O O O S O O O S O S O O O O O O O O O O S, ×2, 15.76, +32.3
O S O O S O O O O O S O O O O O O O O O O S, ×2, 16.75, +33.9
O S O O O O O O O O S O S O O O O O O O O S, ×1, 16.39, +21.1
O S O O O O O O O O O O O O O O S O S O O S, ×2, 16.18, +36.4
O O O O O O O S O O O O S O O O O O S O O S, ×2, 16.61, +29.1
O O O O O O O S O O S S O O O O O O O O O S, ×2, 16.90, +28.1
O O O O O O O S O O S O O S O O O O S O O O, ×2, 17.13, +35.5, left the framework
O O O O O O O O S O O S O O O S O O O O O S, ×2, 16.10, +47.7, left the framework
O O O O O O O O O O S S O O O S O O O O O S, ×2, 16.43, +32.7
O O O O O O S O O O S O O O O O S O O O O S, ×2, 15.95, +34.3, left the framework
O O O O S S O O O O S O O O O O O O O O O S, ×2, 15.82, +19.4
O O O O O S O O O O S O S O O O O O O O O S, ×2, 16.23, +30.0
O O O O O S O S O O O O O O O O S O O O O S, ×2, 15.77, +31.8
O O O O O O S O O O S S O O O O O O O O O S, ×2, 16.05, +25.7, left the framework
O O O O O S O O O O O O O O O O S O S O O S, ×2, 15.92, +34.8
O O O S O O O O O O S O O O O O O O S O O S, ×2, 16.79, +38.2
O S O O O O O S O O O O S O O O O O O O O S, ×2, 16.53, +40.4
O S O O S O O O O O O O O O O O O O S O O S, ×2, 16.41, +42.6
O S O O O O O S O O S O O O O O O O O S O O, ×2, 16.86, +43.5, left the framework
O O O S O S O O O O S O O O O O O O O O O S, ×2, 16.83, +38.4
O O O O S O O S O O S O O O O O O O O O O S, ×2, 16.38, +20.5
O O O O O O O O S O S O O O O O S O O O O S, ×2, 15.62, +43.8
O O O O O O O O O O S O S O O O O O S O O S, ×2, 16.61, +18.1
O O O O O S O O O S S O O O O O O O O O O S, ×2, 15.85, +46.3
O O O O S O S O O O S O O O O O O O O O O S, ×2, 16.13, +32.2
O O O O O S O O O O S S O O O O O O O O O S, ×2, 16.21, +33.8
O O S O O O O S O O S O S O O O O O O O O O, ×2, 16.57, +34.3, left the framework
O O O O S S O O O O O O O O O O O O S O O S, ×2, 16.37, +36.8
O O O O O O O S O O S O O O O O O S S O O O, ×2, 16.51, +38.5, left the framework
O O O O S O O O O O S O O O O S O O O O O S, ×1, 15.74, +19.2
O O O O O S O O O O S O O O O O S O O O O S, ×1, 15.56, +10.0
O S O O O S O O O O O O O O O O O O S O O S, ×2, 16.71, +40.6
O O O O O S O O O O O O S O O O S O O O O S, ×2, 16.18, +44.4
O O O S S O O O O O S O O O O O O O O O O S, ×2, 16.72, +38.7
O O O S O O O O O O S O S O O O O O O O O S, ×2, 17.22, +46.3, left the framework
O S O O O O O O O O S O O O O S O O O O O S, ×2, 16.32, +25.4, left the framework
O O O O O S O S O O S O O O O O O O O O O S, ×2, 16.03, +15.1
O O O O O S O O O O S O O O O O O O S O O S, ×2, 16.51, +18.7
O O O O S O O O O O O O S O O O O O S O O S, ×2, 16.45, +43.7
O S O O O O O O O O S O O O O O O O S O O S, ×2, 16.62, +18.4
O O O O O O O O O O S O S O O O S O O O O S, ×2, 16.33, +25.1
O O O O O O O S S O S O O O O O O O O O O S, ×2, 16.07, +34.1
O O O O S O O O O O S O O O O O S O O O O S, ×2, 15.76, +15.5
S O O O O S O O O O S O O O O O S O O O O O, ×2, 15.99, +45.8
O O S O O O O O O O O O S O O O O S O O O S, ×2, 16.41, +44.5, left the framework
O O S O O O O S O O S O O O O O O O S O O O, ×2, 16.79, +33.0, left the framework
O O O O O O S O O O S O O O O O O O S O O S, ×2, 16.34, +22.3, left the framework
O O O O O S O O S O S O O O O O O O O O O S, ×2, 15.71, +35.0
O O O O S O O O O O O O O O O S S O O O O S, ×2, 15.79, +35.5
O O O O O O O S O O S O O O O S O O O O O S, ×2, 16.36, +17.0
O O O S O O O O O O S O O O O O S O O O O S, ×2, 16.35, +33.6
O S O O O O O O S O S O O O O O O O O O O S, ×2, 16.46, +38.7
O O O O O S O O O O O O O O O S O O S O O S, ×2, 16.66, +39.1
O O O O S O O S O O O O O O O O O O S S O O, ×2, 16.49, +44.2, left the framework
O O O O O O O S O O S O O O O O O O S O O S, ×1, 16.65, +11.3
O O O O S O O S O O O O O O O O S O O O O S, ×2, 15.99, +30.3
O S O O O O O S O O O O O O O O O O S O O S, ×2, 16.49, +27.8
O O O O O O O O O O S S O O O O S O O O O S, ×2, 16.43, +35.3
O O O O O O S O O O S O O O O S O O O O O S, ×2, 16.47, +35.3
O O S O O O O O O O S O O O O S O O S O O O, ×2, 16.07, +46.6
O O O O O S O S O O S O O O O O O O S O O O, ×2, 16.62, +27.6
O O O O O O O O O O S O O O O O S S O O O S, ×2, 16.24, +44.8
S O O O O O O O O O S O S O O O O O O O O S, ×2, 16.55, +38.0, left the framework
O O O O S O O O O O S O O O O O S O S O O O, ×2, 16.11, +40.4
O O O O S O O O O O S O O O O O O O O S O S, ×2, 15.60, +31.5
O O O S O S O O O O S O O O O O S O O O O O, ×2, 16.25, +45.3
O O O O O O O O O O S O S O O O O S O O O S, ×2, 16.48, +25.0, left the framework
O O O O O O O S O O S O O O O S O O S O O O, ×2, 16.51, +31.2
O O O O S S O O O O S O O O O O S O O O O O, ×2, 15.65, +31.8
O O O O O S O O O O S O S O O O S O O O O O, ×2, 15.88, +46.5
O O O O O O S S O O S O O O O O O O S O O O, ×2, 16.76, +32.5, left the framework
O O S O O O O S O O S O O O O O O O O O O S, ×2, 16.57, +22.6, left the framework
O O O O O O O O O O S O O S O O S O O O O S, ×2, 15.90, +37.7
O O S O O O O O O O S O O O O S O O O O O S, ×2, 15.98, +32.2
S O O O O S O O O O O O O O O O S O O O O S, ×2, 16.33, +47.6
O O O O O O S S O O S O O O O S O O O O O O, ×2, 16.84, +46.5
O O O O O S O O O O O S O O O O O O O O S S, ×2, 16.55, +36.6, left the framework
O O S O O O S O O O S O O O O O O O O O O S, ×2, 15.96, +30.2, left the framework
O O O O O O O O O O S O O S O S O O O O O S, ×2, 16.29, +39.8
S O O O O O O O O O S O O O O S O O O O O S, ×2, 16.39, +37.3, left the framework
O O O O O O O S O O S O O O O O O O O S O S, ×2, 16.27, +31.9
O O O O O O S O O O S O O S O O O O O O O S, ×2, 15.92, +26.3, left the framework
S O O O O O S O O O S O O O O O O O O O O S, ×2, 17.06, +40.5
O S O O O O O S O O S O S O O O O O O O O O, ×2, 16.75, +35.7, left the framework
O O O O O O O S O O S O O O O O S O S O O O, ×2, 16.43, +33.0
O O O O O O O O O O S O O O O S S O S O O O, ×2, 16.12, +44.7
O O O O O S O O S O S O O O O O S O O O O O, ×2, 15.77, +43.4
O O S O O O O O O O S S O O O O O O O O O S, ×2, 16.02, +34.6
S S O O O O O O O O O O O O O O O O S O O S, ×2, 16.85, +47.6
S O O O S O O O O O O O O O O O S O O O O S, ×2, 16.66, +47.3
O O S O O O O O O O S O O O S O O O O O O S, ×2, 16.53, +46.9
O O O O O O O S O O S O O S O O O O O O O S, ×2, 16.64, +25.5
S O O O O O O S O O S O O O O O O O O O O S, ×2, 16.95, +37.3
O O S O O O O O O O S O O O O O S O O O O S, ×2, 16.18, +33.5
O O O O O O O O S O S O O O O O O O O S O S, ×1, 15.31, +46.4
O O O O O S O O O O S O O O O S S O O O O O, ×2, 15.61, +29.9
O O O S S O O O O O S O O O O O S O O O O O, ×2, 16.22, +44.4
O O O O O O O O O O S O O O O O O S S O O S, ×2, 16.96, +26.3, left the framework
O O S O O O O O O O S O S O O O O O O O O S, ×2, 16.29, +22.8, left the framework
O O S O O O O O O O O O O O O O S O S O O S, ×2, 16.45, +46.6

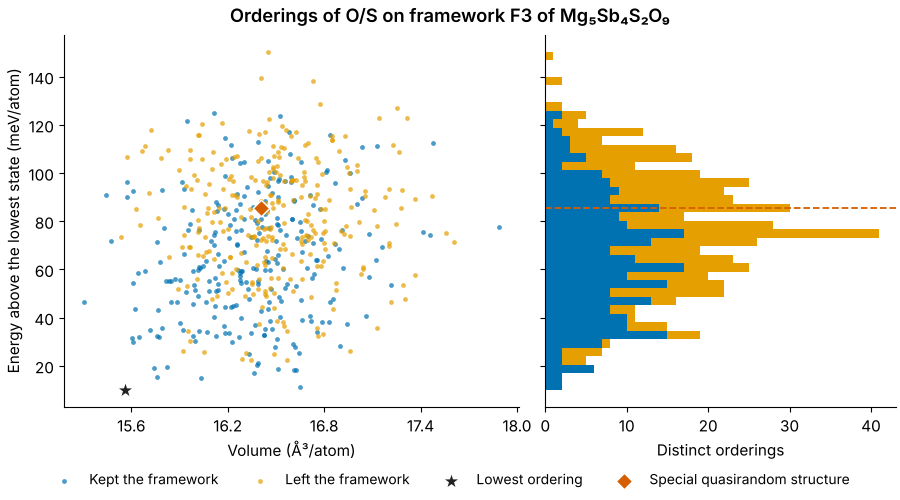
A sample of 542 orderings of O/S in the 40-atom cell of framework F3, weighted towards low energies, lies from +10.0 to +150.4 meV/atom once relaxed. The special quasirandom structure lies at +85.3. In 283 the atoms left the framework.
